# Inelastic neutron scattering: La2Cr5O18, polymorph S3

The nominal charges in La2Cr5O18 are La +3, Cr +6 and O -2.

The phonons here are calculated in the learned interatomic potential that was used for the structure search.

A neutron that creates a phonon loses that phonon's energy, so the scattering at each momentum transfer Q maps the spectrum. For one mode of angular frequency ω and eigenvector e, the strength is |Σ b·exp(−Q·U·Q/2)·(Q·e)/√m|²·(n + 1)·ħ/(2ω). Σ runs over the primitive cell's N atoms, b is the natural element's coherent scattering length in pymatgen's table, U the atom's mean square displacement, m its mass and n the mode's occupation. The dynamical matrix is taken at Q with the atoms' positions in its phases, so e already holds the phase factor through which the atoms interfere. S(Q, E) is the sum of the strengths in an energy bin, averaged over the directions of Q, and divided by N and by the bin's width. Modes under 0.1 THz are left out.

## Polymorph S3

The phonons are the learned potential's, from a supercell of 3000 atoms. In each of 40 shells of Q, 0.25 1/Å thick, 100 vectors were drawn at random. The table gives S(Q, E) in thousandths of fm² per meV and atom, averaged over ranges of Q in 1/Å. Empty rows are skipped. Below the optical modes the scattering comes from few of the vectors, and is the least sure. Warming fills the low modes, but its thermal factor also weakens every one-phonon line, so the warm spectrum can lie under the cold one at high energies.

| Energy (meV) | 20 K, Q 0 to 2 | 20 K, Q 2 to 4 | 20 K, Q 4 to 6 | 20 K, Q 6 to 8 | 20 K, Q 8 to 10 | 300 K, Q 2 to 10 |
| --- | --- | --- | --- | --- | --- | --- |
| 0.0 to 2.6 | 0.4 | 6.8 | 15.4 | 34.2 | 50.8 | 137.3 |
| 2.6 to 5.2 | 3.4 | 42.8 | 111.4 | 174.1 | 252.4 | 358.8 |
| 5.2 to 7.8 | 4.5 | 57.0 | 156.0 | 237.8 | 361.7 | 370.4 |
| 7.8 to 10.3 | 4.8 | 49.8 | 137.3 | 215.2 | 312.8 | 252.3 |
| 10.3 to 12.9 | 4.0 | 43.9 | 116.4 | 185.6 | 266.5 | 180.5 |
| 12.9 to 15.5 | 4.0 | 43.3 | 114.9 | 184.0 | 263.8 | 154.8 |
| 15.5 to 18.1 | 3.3 | 31.7 | 79.7 | 133.3 | 185.6 | 102.7 |
| 18.1 to 20.7 | 3.1 | 24.7 | 66.4 | 110.0 | 158.8 | 77.6 |
| 20.7 to 23.3 | 2.4 | 18.8 | 49.6 | 82.5 | 117.0 | 54.6 |
| 23.3 to 25.8 | 1.0 | 7.6 | 19.3 | 32.5 | 48.1 | 21.3 |
| 25.8 to 28.4 | 1.1 | 8.7 | 22.5 | 37.4 | 56.8 | 24.2 |
| 28.4 to 31.0 | 2.3 | 18.7 | 47.1 | 75.0 | 109.4 | 40.7 |
| 31.0 to 33.6 | 1.9 | 11.3 | 30.0 | 46.8 | 66.2 | 23.3 |
| 33.6 to 36.2 | 0.6 | 3.8 | 10.3 | 15.7 | 24.7 | 7.9 |
| 38.8 to 41.3 | 2.0 | 11.4 | 29.5 | 48.6 | 68.1 | 21.1 |
| 41.3 to 43.9 | 1.3 | 8.4 | 20.4 | 36.6 | 52.0 | 15.5 |
| 43.9 to 46.5 | 4.6 | 24.7 | 64.4 | 110.3 | 154.6 | 43.8 |
| 46.5 to 49.1 | 4.1 | 18.2 | 48.7 | 81.2 | 116.5 | 33.9 |
| 49.1 to 51.7 | 0.5 | 2.1 | 5.1 | 9.2 | 12.4 | 3.5 |
| 51.7 to 54.3 | 0.3 | 1.5 | 3.9 | 6.9 | 10.0 | 3.7 |
| 54.3 to 56.8 | 0.6 | 2.9 | 7.6 | 13.5 | 19.4 | 6.6 |
| 64.6 to 67.2 | 0.2 | 0.8 | 2.3 | 4.0 | 5.7 | 1.6 |
| 67.2 to 69.8 | 0.1 | 0.6 | 1.7 | 3.1 | 4.4 | 1.3 |
| 69.8 to 72.3 | 0.2 | 0.8 | 2.2 | 4.1 | 6.1 | 1.8 |
| 77.5 to 80.1 | 0.2 | 0.9 | 2.4 | 4.2 | 6.7 | 2.0 |
| 87.9 to 90.4 | 0.1 | 1.0 | 2.3 | 4.0 | 6.1 | 2.0 |
| 93.0 to 95.6 | 0.1 | 0.8 | 1.7 | 3.5 | 4.6 | 1.4 |
| 95.6 to 98.2 | 0.1 | 1.3 | 3.1 | 5.7 | 8.0 | 2.6 |
| 98.2 to 100.8 | 0.1 | 1.4 | 3.2 | 5.4 | 7.9 | 2.6 |
| 100.8 to 103.4 | 0.2 | 1.1 | 2.4 | 4.9 | 7.3 | 2.3 |
| 103.4 to 105.9 | 0.3 | 1.4 | 3.2 | 6.1 | 8.1 | 2.8 |
| 105.9 to 108.5 | 0.0 | 0.2 | 0.5 | 0.9 | 1.3 | 0.4 |
| 111.1 to 113.7 | 0.4 | 2.1 | 5.2 | 9.8 | 14.0 | 4.0 |
| 113.7 to 116.3 | 0.9 | 4.3 | 9.5 | 19.1 | 25.4 | 7.1 |
| 116.3 to 118.9 | 0.8 | 5.9 | 12.8 | 25.2 | 32.7 | 9.5 |
| 118.9 to 121.4 | 0.7 | 3.9 | 8.2 | 17.1 | 22.4 | 6.2 |
| 121.4 to 124.0 | 0.1 | 0.4 | 0.7 | 1.4 | 1.9 | 0.5 |
| 124.0 to 126.6 | 0.3 | 2.7 | 5.4 | 11.3 | 13.4 | 3.9 |
| 126.6 to 129.2 | 0.2 | 1.1 | 2.2 | 4.5 | 5.3 | 1.6 |
| 129.2 to 131.8 | 0.0 | 0.0 | 0.0 | 0.0 | 0.0 | 0.0 |

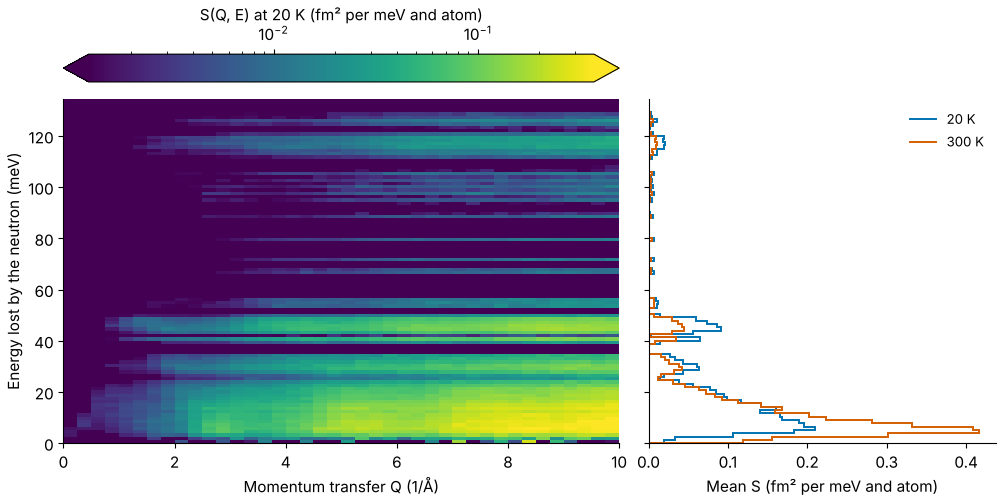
The coherent one-phonon scattering by a powder of S3 at 20 K (left, on a logarithmic scale), and its mean over Q from 2 to 10 1/Å at two temperatures (right). The speckle comes from sampling 100 vectors in each shell of Q.

These are the peaks of the mean spectrum at 20 K. A peak is a bin, 1.29 meV wide, that stands over three combined standard errors above the dip between it and any higher one. The search starts after the first bin that lies wholly above 0.1 THz, and at most the ten highest are listed.

| Energy (meV) | THz | S (fm² per meV and atom) | Standard error of S over ten batches of directions |
| --- | --- | --- | --- |
| 5.8 | 1.41 | 0.2098 | ±0.0033 |
| 13.6 | 3.28 | 0.1609 | ±0.0010 |
| 29.1 | 7.03 | 0.0635 | ±0.0012 |
| 40.7 | 9.84 | 0.0647 | ±0.0007 |
| 44.6 | 10.78 | 0.0907 | ±0.0009 |
| 54.9 | 13.28 | 0.0116 | ±0.0002 |
| 113.0 | 27.33 | 0.0109 | ±0.0002 |
| 116.9 | 28.27 | 0.0205 | ±0.0002 |
| 119.5 | 28.90 | 0.0195 | ±0.0002 |
| 126.0 | 30.46 | 0.0107 | ±0.0002 |

## Limits

As a test, six supercells were drawn from the harmonic phonons' own distribution of displacements, with zero-point motion. This is the rms force that the harmonic constants miss in them, as a share of the whole, at the first of 100, 300 and 600 K where it passes 40%. The test's supercell is smaller than the phonons', and has harmonic constants of its own. A large share need not shift an element's mean frequency much.

| T (K) | All atoms of S3 | O | Cr | La |
| --- | --- | --- | --- | --- |
| 600 | 47% | 53% | 37% | 41% |

The bars cover the sampling alone. Incoherent scattering, absorption, scattering by several phonons and the modes' widths are left out, as is which Q and E an instrument can reach. In S3 47% of the rms force at 600 K isn't harmonic, so its values at that temperature and above are rough. No separate long-range electric term is added to the phonons, so the splitting of longitudinal from transverse optical modes is missing at Γ and rough near it.
